# Local structure and the atoms' vibrations: Cs5NaSb2O8, polymorph F1

The nominal charges in Cs5NaSb2O8 are Cs +1, Na +1, Sb +5 and O -2.

The phonons here are calculated in the learned interatomic potential that was used for the structure search.

Total scattering and X-ray absorption fine structure see distances between atoms, blurred by vibration. Neighbours tend to move together, so the blur is less than their separate motions would give. For two atoms joined by the unit vector d, the mean square relative displacement is σ² = d·U₁·d + d·U₂·d − 2⟨(d·u₁)(d·u₂)⟩, where U is an atom's own mean square displacement and the last term is summed over all the phonons with their phases.

Polymorph F1's values are those of ordering F1-1 (P-1, 32 atoms) alone. It stands for 100% of the weight at 300 K, which is its own and that of any other orderings that weren't calculated and are assigned to it. It is periodic, so disorder among the sites isn't included.

## Polymorph F1

The phonons are the learned potential's, from a supercell of 256 atoms and a mesh of 8×8×8 wave vectors. Distances are those of its static structure, with no thermal expansion.

### Near contacts

Each row is a set of contacts that symmetry makes equal, in the first shell of its two elements. Two elements are listed if their shortest distance is within 1.25 times the larger of their nearest-neighbour distances. A shell ends at the widest gap in their distances that begins within 1.35 times the shortest. σ² is in Å². The last column is the share of the two atoms' separate motion at 300 K that their moving together removes.

| Pair | Length (Å) | In the primitive cell | σ² at 20 K | σ² at 100 K | σ² at 200 K | σ² at 300 K | σ² at 450 K | σ² at 600 K | Correlation |
| --- | --- | --- | --- | --- | --- | --- | --- | --- | --- |
| Na–O | 2.260 | 2 | 0.0052 | 0.0061 | 0.0085 | 0.0114 | 0.0160 | 0.0209 | 64% |
| Na–O | 2.269 | 4 | 0.0056 | 0.0064 | 0.0088 | 0.0117 | 0.0165 | 0.0215 | 73% |
| Na–O | 2.280 | 2 | 0.0060 | 0.0068 | 0.0092 | 0.0123 | 0.0174 | 0.0227 | 74% |
| Sb–O | 1.876 | 2 | 0.0016 | 0.0016 | 0.0016 | 0.0017 | 0.0020 | 0.0023 | 93% |
| Sb–O | 1.877 | 4 | 0.0016 | 0.0016 | 0.0017 | 0.0018 | 0.0020 | 0.0024 | 93% |
| Sb–O | 1.877 | 4 | 0.0016 | 0.0016 | 0.0017 | 0.0018 | 0.0020 | 0.0024 | 93% |
| Sb–O | 1.877 | 4 | 0.0016 | 0.0016 | 0.0017 | 0.0018 | 0.0020 | 0.0024 | 94% |
| Sb–O | 1.880 | 2 | 0.0016 | 0.0016 | 0.0017 | 0.0018 | 0.0020 | 0.0024 | 94% |
| Cs–O | 2.884 | 4 | 0.0042 | 0.0072 | 0.0123 | 0.0176 | 0.0257 | 0.0340 | 50% |
| Cs–O | 2.887 | 4 | 0.0042 | 0.0074 | 0.0126 | 0.0181 | 0.0266 | 0.0351 | 47% |
| Cs–O | 3.012 | 4 | 0.0069 | 0.0099 | 0.0163 | 0.0234 | 0.0343 | 0.0454 | 57% |
| Cs–O | 3.030 | 4 | 0.0070 | 0.0098 | 0.0162 | 0.0232 | 0.0340 | 0.0449 | 54% |
| Cs–O | 3.057 | 2 | 0.0061 | 0.0123 | 0.0222 | 0.0323 | 0.0478 | 0.0634 | 40% |
| Cs–O | 3.074 | 4 | 0.0075 | 0.0112 | 0.0189 | 0.0272 | 0.0400 | 0.0530 | 48% |
| Cs–O | 3.108 | 4 | 0.0076 | 0.0112 | 0.0188 | 0.0271 | 0.0399 | 0.0529 | 44% |
| Cs–O | 3.127 | 4 | 0.0077 | 0.0156 | 0.0283 | 0.0415 | 0.0615 | 0.0817 | 40% |
| Cs–O | 3.203 | 4 | 0.0089 | 0.0155 | 0.0274 | 0.0400 | 0.0592 | 0.0785 | 33% |
| Cs–O | 3.240 | 2 | 0.0099 | 0.0213 | 0.0394 | 0.0581 | 0.0864 | 0.1149 | 24% |
| Cs–O | 3.274 | 4 | 0.0091 | 0.0162 | 0.0287 | 0.0419 | 0.0622 | 0.0825 | 25% |
| Cs–O | 3.325 | 4 | 0.0112 | 0.0234 | 0.0430 | 0.0633 | 0.0942 | 0.1253 | 10% |
| Cs–O | 3.331 | 4 | 0.0091 | 0.0172 | 0.0308 | 0.0451 | 0.0669 | 0.0888 | 22% |
| Cs–O | 3.361 | 4 | 0.0119 | 0.0254 | 0.0470 | 0.0694 | 0.1033 | 0.1374 | 4% |
| Cs–O | 3.366 | 4 | 0.0099 | 0.0194 | 0.0352 | 0.0517 | 0.0768 | 0.1021 | 15% |
| Cs–O | 3.405 | 4 | 0.0120 | 0.0259 | 0.0480 | 0.0708 | 0.1054 | 0.1402 | 11% |
| Cs–O | 3.469 | 4 | 0.0102 | 0.0216 | 0.0396 | 0.0583 | 0.0867 | 0.1152 | 10% |
| Cs–O | 3.528 | 4 | 0.0119 | 0.0264 | 0.0491 | 0.0725 | 0.1080 | 0.1436 | 2% |
| Cs–O | 3.533 | 4 | 0.0142 | 0.0347 | 0.0657 | 0.0974 | 0.1453 | 0.1934 | −13% |
| Cs–Na | 3.404 | 2 | 0.0057 | 0.0090 | 0.0153 | 0.0222 | 0.0327 | 0.0434 | 51% |
| Cs–Na | 3.431 | 4 | 0.0056 | 0.0089 | 0.0151 | 0.0218 | 0.0321 | 0.0426 | 51% |
| Cs–Na | 3.472 | 2 | 0.0057 | 0.0094 | 0.0161 | 0.0233 | 0.0344 | 0.0456 | 44% |
| Cs–Na | 4.270 | 4 | 0.0066 | 0.0135 | 0.0244 | 0.0358 | 0.0531 | 0.0705 | 27% |
| Cs–Na | 4.506 | 4 | 0.0074 | 0.0171 | 0.0316 | 0.0466 | 0.0694 | 0.0922 | 4% |

Where a shell is narrow, a measurement sees its thermal σ² and the static variance of its lengths added together. By kind, and split at any gap of over 0.2 Å, these are:

| Pair | Contacts in the primitive cell | Mean length (Å) | Static variance (Å²) | Thermal σ² at 20 K (Å²) | At 300 K | Range of lengths (Å) | Range of σ² at 300 K |
| --- | --- | --- | --- | --- | --- | --- | --- |
| Na–O | 8 | 2.269 | 0.0001 | 0.0056 | 0.0118 | 2.260 to 2.280 | 0.0114 to 0.0123 |
| Sb–O | 16 | 1.877 | 0.0000 | 0.0016 | 0.0018 | 1.876 to 1.880 | 0.0017 to 0.0018 |
| Cs–O | 72 | 3.226 | 0.0397 | 0.0090 | 0.0463 | 2.884 to 3.533 | 0.0176 to 0.0974 |
| Cs–Na from 3.40 Å | 8 | 3.434 | 0.0006 | 0.0057 | 0.0223 | 3.404 to 3.472 | 0.0218 to 0.0233 |
| Cs–Na from 4.27 Å | 4 | 4.270 | 0.0000 | 0.0066 | 0.0358 | 4.270 to 4.270 | 0.0358 to 0.0358 |
| Cs–Na from 4.51 Å | 4 | 4.506 | 0.0000 | 0.0074 | 0.0466 | 4.506 to 4.506 | 0.0466 to 0.0466 |

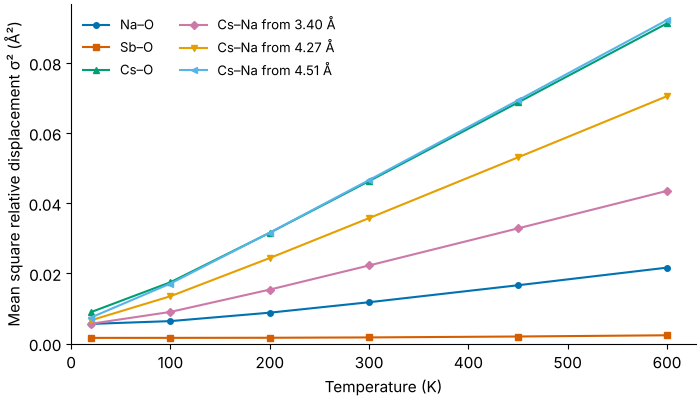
The mean σ² of each kind of near contact in F1. A stiff bond has a small value that rises slowly.

### Pair distribution

Every pair within 13.5 Å adds a Gaussian of variance σ² at its distance. With ρᵢⱼ(r) the pairs of two elements per Å and per atom, each counted from both of its atoms, ρ the atoms per Å³ and w an element's weight, G(r) = Σ wᵢ·wⱼ·ρᵢⱼ(r)/(⟨w⟩²·r) − 4πr·ρ. Here ρ = 1/22.278. For X-rays w is taken as the atomic number, and for neutrons it is the natural element's scattering length in pymatgen's table. At 300 K, in 1/Å²:

| r (Å) | X-rays | neutrons |
| --- | --- | --- |
| 1.20 | −0.68 | −0.68 |
| 1.30 | −0.73 | −0.73 |
| 1.40 | −0.79 | −0.79 |
| 1.50 | −0.85 | −0.85 |
| 1.60 | −0.90 | −0.90 |
| 1.70 | −0.96 | −0.96 |
| 1.80 | −0.52 | 0.01 |
| 1.90 | 1.14 | 3.52 |
| 2.00 | −1.09 | −1.03 |
| 2.10 | −1.16 | −1.00 |
| 2.20 | −1.17 | −0.77 |
| 2.30 | −1.21 | −0.77 |
| 2.40 | −1.31 | −1.09 |
| 2.50 | −1.39 | −1.34 |
| 2.60 | −1.41 | −1.36 |
| 2.70 | −1.32 | −1.14 |
| 2.80 | −1.08 | −0.62 |
| 2.90 | −0.79 | 0.37 |
| 3.00 | −0.53 | 2.14 |
| 3.10 | −0.48 | 2.58 |
| 3.20 | −0.63 | 1.12 |
| 3.30 | −0.72 | 0.39 |
| 3.40 | −0.76 | 0.17 |
| 3.50 | −0.66 | −0.09 |
| 3.60 | 0.09 | −0.23 |
| 3.70 | 1.96 | 0.04 |
| 3.80 | 4.13 | 0.50 |
| 3.90 | 4.76 | 0.62 |
| 4.00 | 3.59 | 0.29 |
| 4.10 | 2.00 | −0.15 |
| 4.20 | 0.93 | −0.45 |
| 4.30 | 0.47 | −0.59 |
| 4.40 | 0.34 | −0.65 |
| 4.50 | 0.41 | −0.66 |
| 4.60 | 0.67 | −0.52 |
| 4.70 | 0.79 | −0.24 |
| 4.80 | 0.34 | 0.04 |
| 4.90 | −0.53 | 0.22 |
| 5.00 | −1.19 | 0.29 |
| 5.10 | −1.51 | 0.26 |
| 5.20 | −1.66 | 0.15 |
| 5.30 | −1.78 | −0.02 |
| 5.40 | −1.84 | −0.16 |
| 5.50 | −1.81 | −0.18 |
| 5.60 | −1.74 | −0.17 |
| 5.70 | −1.70 | −0.26 |
| 5.80 | −1.65 | −0.42 |
| 5.90 | −1.45 | −0.55 |
| 6.00 | −0.99 | −0.52 |
| 6.10 | −0.25 | −0.30 |
| 6.20 | 0.66 | 0.13 |
| 6.30 | 1.32 | 0.62 |
| 6.40 | 1.26 | 0.92 |
| 6.50 | 0.53 | 0.87 |
| 6.60 | −0.29 | 0.56 |
| 6.70 | −0.70 | 0.22 |
| 6.80 | −0.60 | −0.01 |
| 6.90 | −0.19 | −0.11 |
| 7.00 | 0.36 | −0.12 |
| 7.10 | 1.04 | −0.03 |
| 7.20 | 1.78 | 0.15 |
| 7.30 | 2.44 | 0.36 |
| 7.40 | 2.95 | 0.54 |
| 7.50 | 3.32 | 0.67 |
| 7.60 | 3.49 | 0.79 |
| 7.70 | 3.17 | 0.82 |
| 7.80 | 2.18 | 0.67 |
| 7.90 | 0.77 | 0.31 |
| 8.00 | −0.62 | −0.16 |

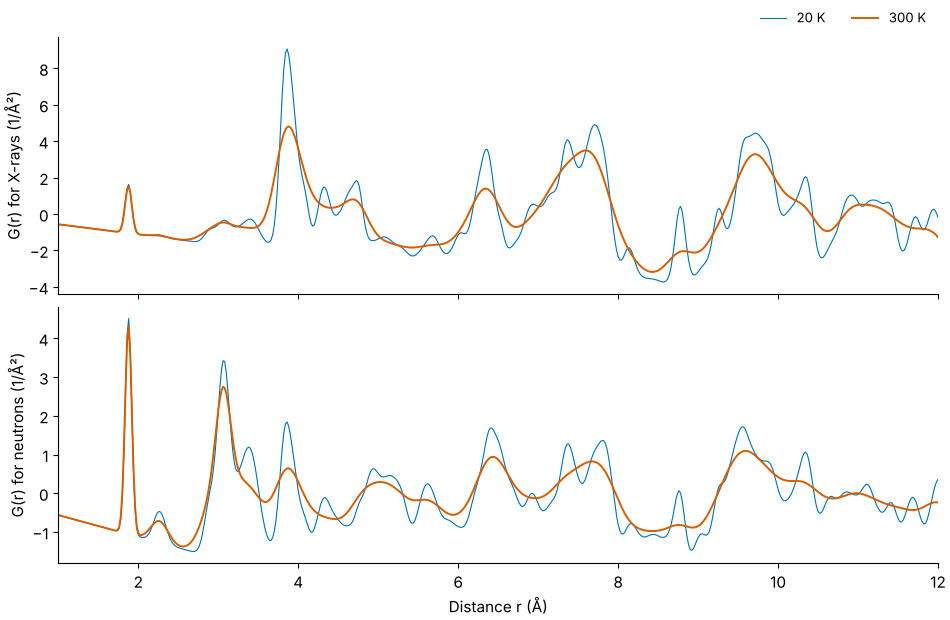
The reduced pair distribution function of F1 at 20 and 300 K, weighted for X-rays and for neutrons. The peaks' widths come from harmonic vibration alone, with no instrument's blur.

### Kinetic energies and isotopes

An atom's kinetic energy K is half of its share of every mode's energy, and its mean force constant is its mass times its mean square angular frequency. K exceeds the classical 3kT/2 by an amount that, when hot, goes as the force constant over the mass, so among one element's sites the stiffest draws the heavy isotopes most. Modes too soft to count elsewhere are given their classical energy here. For a nominal isotope one unit heavier than the element's mean mass m, whether or not it has one, ln β = (K/kT − 3/2)/(m + 1), to first order in the mass. For the first site below at 300 K that is (51.297/25.852 − 1.5)/(16.00 + 1) = 28.49×10⁻³. Between two phases at equilibrium the difference of their 1000 ln β is the vibrational part of the fractionation, per thousand. In the heaviest elements the nucleus's size matters more.

| Element | Atoms | Nearest neighbour (Å) | K at 20 K (meV) | K at 300 K | K at 600 K | Force constant (N/m) | 1000 ln β at 300 K | At 600 K |
| --- | --- | --- | --- | --- | --- | --- | --- | --- |
| O | 4 | 1.877 | 33.653 | 51.297 | 84.504 | 184 | 28.49 | 7.90 |
| O | 4 | 1.877 | 33.587 | 51.301 | 84.511 | 184 | 28.50 | 7.91 |
| O | 4 | 1.877 | 32.807 | 51.379 | 84.596 | 187 | 28.67 | 8.01 |
| O | 2 | 1.880 | 33.887 | 51.536 | 84.646 | 188 | 29.03 | 8.07 |
| O | 2 | 1.876 | 32.094 | 51.284 | 84.567 | 186 | 28.46 | 7.98 |
| Na | 2 | 2.260 | 19.382 | 42.237 | 79.319 | 65 | 5.58 | 1.42 |
| Sb | 2 | 1.876 | 20.150 | 45.051 | 81.021 | 696 | 1.98 | 0.55 |
| Sb | 2 | 1.877 | 20.157 | 45.050 | 81.020 | 696 | 1.98 | 0.55 |
| Cs | 2 | 2.887 | 6.002 | 39.112 | 77.724 | 35 | 0.10 | 0.02 |
| Cs | 2 | 2.884 | 6.153 | 39.130 | 77.733 | 37 | 0.10 | 0.03 |
| Cs | 2 | 3.274 | 5.223 | 39.017 | 77.676 | 25 | 0.07 | 0.02 |
| Cs | 4 | 3.012 | 6.605 | 39.192 | 77.764 | 44 | 0.12 | 0.03 |

## Limits

As a test, six supercells were drawn from the harmonic phonons' own distribution of displacements, with zero-point motion. This is the rms force that the harmonic constants miss in them, as a share of the whole, at the first of 100, 300 and 600 K where it passes 40%. A large share need not shift an element's mean frequency much.

| T (K) | All atoms of F1 | O | Na | Sb | Cs |
| --- | --- | --- | --- | --- | --- |
| 300 | 38% | 45% | 36% | 28% | 45% |
| 600 | 55% | 61% | 47% | 40% | 63% |

The motion is harmonic, so the peaks are symmetric. These values have no error bar of their own. With the force constants interpolated between the supercell's own wave vectors, F1 has imaginary modes down to 0.19i THz, which are left out of any sum that meets them. At q = (1/8, −1/8, 0) in the conventional cell's reciprocal axes, interpolation gives 0.19i THz, and a supercell that holds that wave vector gives 0.22 THz. So that mode is an artefact of the interpolation. In F1 55% of the rms force at 600 K isn't harmonic, so its values at that temperature and above are rough. For Cs in F1 45% of the rms force isn't harmonic at 300 K, so that element's motion is rough from there. No separate long-range electric term is added to the phonons, so the splitting of longitudinal from transverse optical modes is missing at Γ and rough near it. The Cs–O shell has no clear end, as the next distance after 3.533 Å is 3.727 Å.
